# Thermal conductivity of the lattice: Si3Sn2Se9O, polymorph F2

The DFT runs are in VASP (r²SCAN+rVV10).

The nominal charges in Si3Sn2Se9O are Si +4, Sn +4, Se -2 and O -2.

The phonons here are calculated in the learned interatomic potential that was used for the structure search.

Phonons carry heat in two ways. Each mode travels as a particle until it is scattered, which gives κ = Σ c·v·v·τ/V from its heat capacity c, group velocity v and lifetime τ. Where branches lie closer together than their widths, heat also passes between them like a wave. That second part, the coherence, comes from the terms of the Green–Kubo formula that join two different branches at one wave vector, each weighted by a Lorentzian of their difference in frequency with the sum of their widths. It is negligible in simple crystals, but its share grows with temperature, and it can dominate in large or soft cells. Both need the modes' widths, and so the cubic part of the energy.

Polymorph F2's values are those of ordering F2-1 (C2, 60 atoms) alone. It stands for 100% of the weight at 300 K, which is its own and that of any other orderings that weren't calculated and are assigned to it. It is periodic, so disorder among the sites isn't included.

## Polymorph F2

The structure (60 atoms in the primitive cell) is at rest in the potential, and its harmonic constants come from a supercell of 1560 atoms.

### How anharmonic it is

Six supercells were drawn at each temperature from the harmonic phonons' own distribution of displacements, with zero-point motion and without modes under 0.3 THz. The measure is the rms of the force that the harmonic constants miss, over the rms of the whole force. The test's supercell is smaller than the phonons', and has harmonic constants of its own. Perturbation theory is taken here to be rough where that passes 0.4.

| T (K) | All atoms | O | Si | Se | Sn |
| --- | --- | --- | --- | --- | --- |
| 100 | 0.154 | 0.164 | 0.157 | 0.142 | 0.149 |
| 300 | 0.205 | 0.196 | 0.200 | 0.209 | 0.220 |
| 600 | 0.274 | 0.277 | 0.266 | 0.274 | 0.291 |

### Third-order force constants

Each atom of the primitive cell was moved by ±0.03 Å along each axis, together with each atom within 6.60 Å of it, in a supercell of 180 atoms. That took 100,800 supercells. From the force F on a third atom, Φ = −[F(+,+) − F(+,−) − F(−,+) + F(−,−)]/(4h²), where h is the step. The constants were kept for the 63,660 ordered sets of three atoms, the first in the primitive cell, that all lie within that range of one another. They should not depend on the order of the three, and averaging over the orders changed them by 0.26%. They should also sum to zero over any one atom, since moving the whole crystal costs nothing. The cut-off breaks that rule slightly, and restoring it changed them by 0.54%.

### Widths

A mode decays into two others, or merges with one, at a rate given by the golden rule, and its width is that rate over 2π. The sum runs over a mesh of 90 wave vectors, of which 30 are distinct, with tetrahedra for the conservation of energy. Natural isotopes add a width that doesn't depend on temperature. Widths here are full widths in THz, and a lifetime is τ = 1/(2π × width). These are the optical modes at Γ. The rule fails for a mode that is wider than its frequency, and overstates the isotopes' width in a flat branch. No separate long-range electric term is added to the phonons, so the splitting of longitudinal from transverse optical modes is missing at Γ and rough near it.

| Mode | THz | Width at 100 K | 300 K | 600 K | From isotopes | Lifetime at 300 K (ps) |
| --- | --- | --- | --- | --- | --- | --- |
| 4 | 0.86 | 0.0023 | 0.0074 | 0.0148 | 0.0000 | 21.5 |
| 5 | 0.89 | 0.0025 | 0.0082 | 0.0165 | 0.0000 | 19.4 |
| 6 | 1.04 | 0.0030 | 0.0099 | 0.0200 | 0.0002 | 15.7 |
| 7 | 1.16 | 0.0030 | 0.0103 | 0.0211 | 0.0003 | 15.0 |
| 8 | 1.16 | 0.0022 | 0.0073 | 0.0149 | 0.0002 | 21.2 |
| 9 | 1.24 | 0.0032 | 0.0107 | 0.0218 | 0.0003 | 14.5 |
| 10 | 1.27 | 0.0041 | 0.0136 | 0.0275 | 0.0004 | 11.4 |
| 11 | 1.35 | 0.0037 | 0.0122 | 0.0246 | 0.0004 | 12.7 |
| 12 | 1.39 | 0.0032 | 0.0109 | 0.0221 | 0.0006 | 13.9 |
| 13 | 1.41 | 0.0038 | 0.0123 | 0.0248 | 0.0006 | 12.4 |
| 14 | 1.45 | 0.0040 | 0.0131 | 0.0266 | 0.0007 | 11.5 |
| 15 | 1.47 | 0.0045 | 0.0149 | 0.0300 | 0.0004 | 10.4 |
| 16 | 1.49 | 0.0033 | 0.0109 | 0.0222 | 0.0005 | 14.0 |
| 17 | 1.57 | 0.0037 | 0.0122 | 0.0248 | 0.0006 | 12.4 |
| 18 | 1.59 | 0.0029 | 0.0099 | 0.0200 | 0.0004 | 15.4 |
| 19 | 1.61 | 0.0036 | 0.0119 | 0.0241 | 0.0007 | 12.7 |
| 20 | 1.65 | 0.0032 | 0.0112 | 0.0229 | 0.0007 | 13.4 |
| 21 | 1.67 | 0.0029 | 0.0099 | 0.0201 | 0.0006 | 15.2 |
| 22 | 1.69 | 0.0036 | 0.0122 | 0.0247 | 0.0008 | 12.2 |
| 23 | 1.75 | 0.0063 | 0.0212 | 0.0430 | 0.0010 | 7.17 |
| 24 | 1.79 | 0.0026 | 0.0092 | 0.0188 | 0.0009 | 15.8 |
| 25 | 1.80 | 0.0036 | 0.0123 | 0.0250 | 0.0004 | 12.5 |
| 26 | 1.82 | 0.0042 | 0.0141 | 0.0287 | 0.0015 | 10.2 |
| 27 | 1.83 | 0.0044 | 0.0148 | 0.0300 | 0.0007 | 10.3 |
| 28 | 1.85 | 0.0044 | 0.0145 | 0.0294 | 0.0009 | 10.3 |
| 29 | 1.88 | 0.0037 | 0.0129 | 0.0262 | 0.0013 | 11.3 |
| 30 | 1.90 | 0.0048 | 0.0159 | 0.0323 | 0.0010 | 9.40 |
| 31 | 1.91 | 0.0050 | 0.0170 | 0.0345 | 0.0011 | 8.80 |
| 32 | 1.95 | 0.0041 | 0.0133 | 0.0269 | 0.0015 | 10.7 |
| 33 | 1.95 | 0.0051 | 0.0175 | 0.0357 | 0.0012 | 8.51 |
| 34 | 1.99 | 0.0033 | 0.0118 | 0.0245 | 0.0023 | 11.3 |
| 35 | 2.00 | 0.0036 | 0.0123 | 0.0250 | 0.0009 | 12.1 |
| 36 | 2.04 | 0.0048 | 0.0164 | 0.0335 | 0.0013 | 9.00 |
| 37 | 2.07 | 0.0057 | 0.0189 | 0.0384 | 0.0016 | 7.75 |
| 38 | 2.12 | 0.0048 | 0.0159 | 0.0322 | 0.0011 | 9.39 |
| 39 | 2.12 | 0.0051 | 0.0167 | 0.0339 | 0.0013 | 8.81 |
| 40 | 2.17 | 0.0048 | 0.0158 | 0.0319 | 0.0012 | 9.38 |
| 41 | 2.18 | 0.0041 | 0.0134 | 0.0273 | 0.0014 | 10.7 |
| 42 | 2.20 | 0.0045 | 0.0170 | 0.0357 | 0.0011 | 8.81 |
| 43 | 2.22 | 0.0048 | 0.0161 | 0.0327 | 0.0006 | 9.56 |
| 44 | 2.27 | 0.0047 | 0.0157 | 0.0320 | 0.0026 | 8.68 |
| 45 | 2.27 | 0.0060 | 0.0194 | 0.0391 | 0.0028 | 7.18 |
| 46 | 2.31 | 0.0055 | 0.0180 | 0.0364 | 0.0024 | 7.80 |
| 47 | 2.34 | 0.0070 | 0.0225 | 0.0454 | 0.0011 | 6.75 |
| 48 | 2.35 | 0.0049 | 0.0159 | 0.0321 | 0.0015 | 9.16 |
| 49 | 2.38 | 0.0061 | 0.0197 | 0.0397 | 0.0017 | 7.44 |
| 50 | 2.42 | 0.0051 | 0.0167 | 0.0337 | 0.0017 | 8.68 |
| 51 | 2.45 | 0.0061 | 0.0193 | 0.0388 | 0.0007 | 7.96 |
| 52 | 2.48 | 0.0067 | 0.0222 | 0.0451 | 0.0016 | 6.70 |
| 53 | 2.49 | 0.0065 | 0.0209 | 0.0423 | 0.0015 | 7.11 |
| 54 | 2.53 | 0.0086 | 0.0274 | 0.0552 | 0.0021 | 5.39 |
| 55 | 2.56 | 0.0072 | 0.0225 | 0.0453 | 0.0042 | 5.95 |
| 56 | 2.67 | 0.0082 | 0.0265 | 0.0534 | 0.0030 | 5.40 |
| 57 | 2.73 | 0.0080 | 0.0254 | 0.0512 | 0.0028 | 5.65 |
| 58 | 2.73 | 0.0082 | 0.0262 | 0.0529 | 0.0025 | 5.56 |
| 59 | 2.78 | 0.0094 | 0.0296 | 0.0596 | 0.0029 | 4.90 |
| 60 | 2.81 | 0.0065 | 0.0207 | 0.0417 | 0.0015 | 7.18 |
| 61 | 2.83 | 0.0088 | 0.0281 | 0.0567 | 0.0015 | 5.37 |
| 62 | 2.90 | 0.0089 | 0.0287 | 0.0583 | 0.0030 | 5.03 |
| 63 | 3.04 | 0.0114 | 0.0357 | 0.0721 | 0.0010 | 4.33 |
| 64 | 3.08 | 0.0086 | 0.0282 | 0.0571 | 0.0004 | 5.56 |
| 65 | 3.12 | 0.0089 | 0.0286 | 0.0577 | 0.0027 | 5.09 |
| 66 | 3.15 | 0.0110 | 0.0342 | 0.0688 | 0.0009 | 4.54 |
| 67 | 3.26 | 0.0080 | 0.0257 | 0.0521 | 0.0016 | 5.84 |
| 68 | 3.34 | 0.0106 | 0.0333 | 0.0671 | 0.0035 | 4.32 |
| 69 | 3.42 | 0.0108 | 0.0335 | 0.0673 | 0.0056 | 4.08 |
| 70 | 3.44 | 0.0096 | 0.0309 | 0.0625 | 0.0003 | 5.10 |
| 71 | 3.48 | 0.0117 | 0.0371 | 0.0747 | 0.0005 | 4.24 |
| 72 | 3.51 | 0.0128 | 0.0393 | 0.0790 | 0.0036 | 3.71 |
| 73 | 3.53 | 0.0110 | 0.0347 | 0.0699 | 0.0031 | 4.21 |
| 74 | 3.60 | 0.0121 | 0.0387 | 0.0781 | 0.0033 | 3.79 |
| 75 | 3.62 | 0.0131 | 0.0415 | 0.0837 | 0.0030 | 3.57 |
| 76 | 3.70 | 0.0143 | 0.0454 | 0.0915 | 0.0043 | 3.20 |
| 77 | 3.71 | 0.0132 | 0.0416 | 0.0837 | 0.0025 | 3.61 |
| 78 | 3.77 | 0.0157 | 0.0501 | 0.1012 | 0.0031 | 2.99 |
| 79 | 3.79 | 0.0264 | 0.0807 | 0.1621 | 0.0059 | 1.84 |
| 80 | 3.86 | 0.0111 | 0.0349 | 0.0702 | 0.0071 | 3.79 |
| 81 | 3.92 | 0.0131 | 0.0416 | 0.0839 | 0.0061 | 3.34 |
| 82 | 4.03 | 0.0145 | 0.0462 | 0.0934 | 0.0022 | 3.29 |
| 83 | 4.18 | 0.0103 | 0.0325 | 0.0656 | 0.0047 | 4.27 |
| 84 | 4.32 | 0.0105 | 0.0333 | 0.0674 | 0.0017 | 4.54 |
| 85 | 4.37 | 0.0131 | 0.0404 | 0.0813 | 0.0135 | 2.95 |
| 86 | 4.43 | 0.0104 | 0.0323 | 0.0651 | 0.0007 | 4.82 |
| 87 | 4.52 | 0.0088 | 0.0287 | 0.0586 | 0.0007 | 5.40 |
| 88 | 4.63 | 0.0086 | 0.0342 | 0.0716 | 0.0000 | 4.66 |
| 89 | 4.64 | 0.0108 | 0.0422 | 0.0883 | 0.0109 | 3.00 |
| 90 | 4.94 | 0.0127 | 0.0418 | 0.0852 | 0.0142 | 2.84 |
| 91 | 5.02 | 0.0145 | 0.0493 | 0.1011 | 0.0000 | 3.23 |
| 92 | 5.15 | 0.0097 | 0.0350 | 0.0725 | 0.0025 | 4.25 |
| 93 | 5.38 | 0.0169 | 0.0538 | 0.1092 | 0.0000 | 2.96 |
| 94 | 5.49 | 0.0195 | 0.0599 | 0.1207 | 0.0054 | 2.44 |
| 95 | 5.53 | 0.0205 | 0.0624 | 0.1252 | 0.0024 | 2.46 |
| 96 | 5.69 | 0.0199 | 0.0658 | 0.1340 | 0.0124 | 2.04 |
| 97 | 5.78 | 0.0225 | 0.0699 | 0.1414 | 0.0052 | 2.12 |
| 98 | 5.90 | 0.0196 | 0.0604 | 0.1220 | 0.0204 | 1.97 |
| 99 | 6.01 | 0.0202 | 0.0614 | 0.1236 | 0.0076 | 2.31 |
| 100 | 6.02 | 0.0184 | 0.0562 | 0.1136 | 0.0102 | 2.40 |
| 101 | 6.12 | 0.0198 | 0.0588 | 0.1180 | 0.0000 | 2.71 |
| 102 | 6.33 | 0.0084 | 0.0289 | 0.0597 | 0.0086 | 4.25 |
| 103 | 6.41 | 0.0192 | 0.0814 | 0.1725 | 0.0019 | 1.91 |
| 104 | 6.45 | 0.0131 | 0.0513 | 0.1082 | 0.0033 | 2.92 |
| 105 | 6.53 | 0.0124 | 0.0495 | 0.1049 | 0.0084 | 2.75 |
| 106 | 6.59 | 0.0135 | 0.0591 | 0.1254 | 0.0220 | 1.96 |
| 107 | 6.60 | 0.0085 | 0.0350 | 0.0747 | 0.0205 | 2.87 |
| 108 | 6.61 | 0.0135 | 0.0515 | 0.1076 | 0.0133 | 2.46 |
| 109 | 6.65 | 0.0132 | 0.0560 | 0.1185 | 0.0174 | 2.17 |
| 110 | 6.72 | 0.0161 | 0.0504 | 0.1027 | 0.0023 | 3.02 |
| 111 | 6.91 | 0.0065 | 0.0244 | 0.0513 | 0.0115 | 4.44 |
| 112 | 6.97 | 0.0168 | 0.0497 | 0.1006 | 0.1035 | 1.04 |
| 113 | 6.99 | 0.0163 | 0.0518 | 0.1083 | 0.0187 | 2.26 |
| 114 | 7.01 | 0.0145 | 0.0532 | 0.1106 | 0.0122 | 2.43 |
| 115 | 7.05 | 0.0124 | 0.0494 | 0.1039 | 0.0334 | 1.92 |
| 116 | 7.07 | 0.0096 | 0.0343 | 0.0717 | 0.0500 | 1.89 |
| 117 | 7.10 | 0.0160 | 0.0458 | 0.0921 | 0.0146 | 2.63 |
| 118 | 7.13 | 0.0145 | 0.0473 | 0.0973 | 0.0050 | 3.04 |
| 119 | 7.16 | 0.0107 | 0.0335 | 0.0685 | 0.0063 | 4.00 |
| 120 | 7.19 | 0.0112 | 0.0400 | 0.0835 | 0.0081 | 3.31 |
| 121 | 7.34 | 0.0091 | 0.0300 | 0.0618 | 0.0468 | 2.07 |
| 122 | 7.38 | 0.0122 | 0.0376 | 0.0779 | 0.0685 | 1.50 |
| 123 | 7.49 | 0.0165 | 0.0503 | 0.1024 | 0.0087 | 2.70 |
| 124 | 7.53 | 0.0132 | 0.0412 | 0.0839 | 0.0069 | 3.31 |
| 125 | 7.53 | 0.0116 | 0.0332 | 0.0669 | 0.0206 | 2.96 |
| 126 | 7.59 | 0.0107 | 0.0318 | 0.0645 | 0.0004 | 4.94 |
| 127 | 7.60 | 0.0163 | 0.0481 | 0.0976 | 0.0213 | 2.29 |
| 128 | 7.62 | 0.0137 | 0.0420 | 0.0852 | 0.0301 | 2.21 |
| 129 | 7.63 | 0.0114 | 0.0354 | 0.0726 | 0.0272 | 2.54 |
| 130 | 7.67 | 0.0128 | 0.0390 | 0.0798 | 0.0095 | 3.28 |
| 131 | 7.72 | 0.0114 | 0.0325 | 0.0652 | 0.0612 | 1.70 |
| 132 | 7.73 | 0.0100 | 0.0305 | 0.0625 | 0.0109 | 3.85 |
| 133 | 7.80 | 0.0133 | 0.0439 | 0.0901 | 0.0465 | 1.76 |
| 134 | 7.82 | 0.0128 | 0.0421 | 0.0864 | 0.0238 | 2.42 |
| 135 | 7.88 | 0.0134 | 0.0454 | 0.0937 | 0.0095 | 2.90 |
| 136 | 8.05 | 0.0150 | 0.0560 | 0.1180 | 0.0156 | 2.22 |
| 137 | 8.10 | 0.0140 | 0.0507 | 0.1066 | 0.0094 | 2.65 |
| 138 | 8.22 | 0.0323 | 0.1356 | 0.3051 | 0.0118 | 1.08 |
| 139 | 9.94 | 0.0290 | 0.0835 | 0.1670 | the rule fails | none |
| 140 | 10.04 | 0.0192 | 0.0598 | 0.1211 | 0.0889 | 1.07 |
| 141 | 10.92 | 0.0345 | 0.0938 | 0.1864 | 0.0006 | 1.69 |
| 142 | 11.08 | 0.0282 | 0.0803 | 0.1604 | 0.0000 | 1.98 |
| 143 | 11.16 | 0.0413 | 0.1130 | 0.2258 | 0.0000 | 1.41 |
| 144 | 11.68 | 0.0570 | 0.1679 | 0.3380 | 0.0933 | 0.609 |
| 145 | 11.77 | 0.0532 | 0.1554 | 0.3127 | 0.0040 | 0.998 |
| 146 | 11.92 | 0.0439 | 0.1215 | 0.2424 | 0.0782 | 0.797 |
| 147 | 11.94 | 0.0460 | 0.1455 | 0.2954 | 0.0023 | 1.08 |
| 148 | 11.97 | 0.0331 | 0.0892 | 0.1774 | 0.0198 | 1.46 |
| 149 | 12.23 | 0.0424 | 0.1157 | 0.2301 | 0.0784 | 0.820 |
| 150 | 12.29 | 0.0266 | 0.0834 | 0.1688 | 0.1724 | 0.622 |
| 151 | 12.68 | 0.0219 | 0.0589 | 0.1169 | 0.0043 | 2.52 |
| 152 | 12.70 | 0.0424 | 0.1017 | 0.1983 | 0.0000 | 1.56 |
| 153 | 12.85 | 0.0264 | 0.0683 | 0.1348 | 0.0000 | 2.33 |
| 154 | 12.91 | 0.0183 | 0.0487 | 0.0962 | 0.3204 | 0.431 |
| 155 | 12.91 | 0.0271 | 0.0678 | 0.1330 | 0.1620 | 0.693 |
| 156 | 13.03 | 0.0306 | 0.0735 | 0.1433 | 0.0946 | 0.947 |
| 157 | 13.39 | 0.0357 | 0.0778 | 0.1491 | 0.0061 | 1.90 |
| 158 | 13.39 | 0.0359 | 0.0812 | 0.1566 | 0.0195 | 1.58 |
| 159 | 13.46 | 0.0361 | 0.0840 | 0.1635 | 0.0356 | 1.33 |
| 160 | 13.58 | 0.0520 | 0.1170 | 0.2250 | 0.0338 | 1.06 |
| 161 | 13.71 | 0.0563 | 0.1176 | 0.2239 | 0.0538 | 0.928 |
| 162 | 13.76 | 0.0621 | 0.1376 | 0.2641 | 0.0000 | 1.16 |
| 163 | 13.78 | 0.0519 | 0.1176 | 0.2271 | 0.0005 | 1.35 |
| 164 | 13.91 | 0.0625 | 0.1396 | 0.2679 | 0.0463 | 0.856 |
| 165 | 13.94 | 0.0629 | 0.1438 | 0.2766 | 0.0751 | 0.727 |
| 166 | 13.98 | 0.0859 | 0.1926 | 0.3733 | 0.0355 | 0.698 |
| 167 | 14.06 | 0.0839 | 0.1887 | 0.3628 | 0.0644 | 0.629 |
| 168 | 14.08 | 0.0343 | 0.0936 | 0.1919 | 0.0818 | 0.907 |
| 169 | 14.31 | 0.0559 | 0.1325 | 0.2630 | 0.0892 | 0.718 |
| 170 | 14.37 | 0.0583 | 0.1449 | 0.2910 | 0.0545 | 0.798 |
| 171 | 14.50 | 0.0350 | 0.0772 | 0.1488 | 0.0812 | 1.00 |
| 172 | 14.60 | 0.0337 | 0.0718 | 0.1368 | 0.1381 | 0.758 |
| 173 | 15.70 | 0.0894 | 0.1746 | 0.3293 | 0.0465 | 0.720 |
| 174 | 21.30 | 0.6736 | 0.9979 | 1.7342 | the rule fails | none |
| 175 | 21.72 | 0.0594 | 0.0900 | 0.1570 | the rule fails | none |
| 176 | 21.74 | 0.0493 | 0.0748 | 0.1304 | the rule fails | none |
| 177 | 30.58 | 0.0010 | 0.0043 | 0.0094 | 0.0253 | 5.37 |
| 178 | 30.71 | 0.0042 | 0.0210 | 0.0466 | 0.0730 | 1.69 |
| 179 | 31.11 | 0.0249 | 0.1171 | 0.2566 | 0.0998 | 0.734 |
| 180 | 33.64 | 0.0668 | 0.1367 | 0.2499 | the rule fails | none |

Over the whole mesh at 300 K, with the branches numbered by frequency and the means weighted by heat capacity:

| Branch | Mean THz | Heat capacity (kJ/(m³ K)) | Mean speed (km/s) | Mean width (THz) | Particle conductivity (mW/(m K)) |
| --- | --- | --- | --- | --- | --- |
| 1 | 0.65 | 8.7 | 1.320 | 0.0057 | 279.2 |
| 2 | 0.77 | 8.7 | 1.178 | 0.0078 | 192.4 |
| 3 | 0.87 | 8.7 | 0.866 | 0.0091 | 149.2 |
| 4 | 0.95 | 8.8 | 0.800 | 0.0096 | 63.3 |
| 5 | 1.03 | 8.8 | 0.730 | 0.0098 | 50.4 |
| 6 | 1.08 | 8.8 | 0.507 | 0.0102 | 18.8 |
| 7 | 1.13 | 8.8 | 0.452 | 0.0103 | 12.3 |
| 8 | 1.18 | 8.8 | 0.426 | 0.0105 | 11.7 |
| 9 | 1.23 | 8.8 | 0.402 | 0.0111 | 9.0 |
| 10 | 1.28 | 8.8 | 0.381 | 0.0109 | 7.5 |
| 11 | 1.31 | 8.8 | 0.329 | 0.0110 | 5.4 |
| 12 | 1.36 | 8.8 | 0.332 | 0.0114 | 5.8 |
| 13 | 1.38 | 8.8 | 0.307 | 0.0112 | 4.9 |
| 14 | 1.42 | 8.8 | 0.304 | 0.0114 | 5.0 |
| 15 | 1.44 | 8.8 | 0.324 | 0.0112 | 5.6 |
| 16 | 1.47 | 8.8 | 0.325 | 0.0113 | 5.3 |
| 17 | 1.51 | 8.8 | 0.310 | 0.0113 | 5.2 |
| 18 | 1.54 | 8.8 | 0.308 | 0.0115 | 5.0 |
| 19 | 1.58 | 8.8 | 0.325 | 0.0119 | 5.3 |
| 20 | 1.61 | 8.8 | 0.264 | 0.0122 | 3.4 |
| 21 | 1.65 | 8.8 | 0.240 | 0.0127 | 2.7 |
| 22 | 1.68 | 8.8 | 0.286 | 0.0133 | 3.4 |
| 23 | 1.71 | 8.7 | 0.253 | 0.0133 | 2.9 |
| 24 | 1.74 | 8.7 | 0.199 | 0.0142 | 1.7 |
| 25 | 1.76 | 8.7 | 0.181 | 0.0150 | 1.3 |
| 26 | 1.78 | 8.7 | 0.160 | 0.0150 | 1.0 |
| 27 | 1.82 | 8.7 | 0.209 | 0.0162 | 1.6 |
| 28 | 1.84 | 8.7 | 0.218 | 0.0160 | 1.8 |
| 29 | 1.87 | 8.7 | 0.199 | 0.0158 | 1.4 |
| 30 | 1.89 | 8.7 | 0.221 | 0.0159 | 1.8 |
| 31 | 1.92 | 8.7 | 0.184 | 0.0157 | 1.3 |
| 32 | 1.95 | 8.7 | 0.171 | 0.0167 | 1.1 |
| 33 | 1.97 | 8.7 | 0.170 | 0.0170 | 0.9 |
| 34 | 1.99 | 8.7 | 0.156 | 0.0169 | 0.9 |
| 35 | 2.01 | 8.7 | 0.174 | 0.0171 | 1.1 |
| 36 | 2.04 | 8.7 | 0.195 | 0.0167 | 1.3 |
| 37 | 2.07 | 8.7 | 0.196 | 0.0159 | 1.3 |
| 38 | 2.09 | 8.7 | 0.181 | 0.0165 | 1.2 |
| 39 | 2.12 | 8.7 | 0.174 | 0.0173 | 0.9 |
| 40 | 2.15 | 8.7 | 0.177 | 0.0178 | 1.0 |
| 41 | 2.18 | 8.7 | 0.159 | 0.0180 | 0.9 |
| 42 | 2.21 | 8.7 | 0.178 | 0.0197 | 1.0 |
| 43 | 2.24 | 8.7 | 0.171 | 0.0203 | 0.9 |
| 44 | 2.27 | 8.7 | 0.184 | 0.0202 | 1.0 |
| 45 | 2.30 | 8.7 | 0.184 | 0.0207 | 1.0 |
| 46 | 2.33 | 8.7 | 0.203 | 0.0213 | 1.1 |
| 47 | 2.35 | 8.7 | 0.181 | 0.0217 | 0.9 |
| 48 | 2.38 | 8.7 | 0.176 | 0.0222 | 0.9 |
| 49 | 2.41 | 8.7 | 0.179 | 0.0218 | 0.8 |
| 50 | 2.45 | 8.7 | 0.201 | 0.0231 | 1.2 |
| 51 | 2.50 | 8.7 | 0.223 | 0.0231 | 1.3 |
| 52 | 2.53 | 8.7 | 0.217 | 0.0239 | 1.2 |
| 53 | 2.56 | 8.7 | 0.213 | 0.0246 | 1.2 |
| 54 | 2.59 | 8.7 | 0.290 | 0.0238 | 2.1 |
| 55 | 2.63 | 8.7 | 0.205 | 0.0259 | 1.0 |
| 56 | 2.66 | 8.7 | 0.235 | 0.0247 | 1.3 |
| 57 | 2.69 | 8.7 | 0.201 | 0.0266 | 0.9 |
| 58 | 2.73 | 8.7 | 0.219 | 0.0260 | 1.0 |
| 59 | 2.77 | 8.7 | 0.198 | 0.0260 | 0.9 |
| 60 | 2.83 | 8.7 | 0.233 | 0.0250 | 1.1 |
| 61 | 2.88 | 8.7 | 0.205 | 0.0263 | 1.0 |
| 62 | 2.92 | 8.6 | 0.205 | 0.0290 | 0.8 |
| 63 | 2.99 | 8.6 | 0.233 | 0.0312 | 1.0 |
| 64 | 3.05 | 8.6 | 0.206 | 0.0316 | 0.8 |
| 65 | 3.13 | 8.6 | 0.203 | 0.0295 | 0.9 |
| 66 | 3.23 | 8.6 | 0.271 | 0.0361 | 1.3 |
| 67 | 3.28 | 8.6 | 0.198 | 0.0357 | 0.6 |
| 68 | 3.33 | 8.6 | 0.267 | 0.0343 | 1.1 |
| 69 | 3.38 | 8.6 | 0.200 | 0.0363 | 0.6 |
| 70 | 3.42 | 8.6 | 0.215 | 0.0395 | 0.7 |
| 71 | 3.46 | 8.6 | 0.203 | 0.0384 | 0.6 |
| 72 | 3.51 | 8.6 | 0.221 | 0.0395 | 0.7 |
| 73 | 3.55 | 8.6 | 0.205 | 0.0402 | 0.5 |
| 74 | 3.59 | 8.6 | 0.208 | 0.0421 | 0.5 |
| 75 | 3.63 | 8.6 | 0.210 | 0.0481 | 0.5 |
| 76 | 3.67 | 8.6 | 0.194 | 0.0496 | 0.4 |
| 77 | 3.71 | 8.6 | 0.145 | 0.0552 | 0.2 |
| 78 | 3.74 | 8.5 | 0.151 | 0.0550 | 0.2 |
| 79 | 3.78 | 8.5 | 0.168 | 0.0599 | 0.3 |
| 80 | 3.85 | 8.5 | 0.160 | 0.0440 | 0.3 |
| 81 | 3.90 | 8.5 | 0.142 | 0.0455 | 0.2 |
| 82 | 3.98 | 8.5 | 0.210 | 0.0525 | 0.4 |
| 83 | 4.16 | 8.5 | 0.123 | 0.0516 | 0.3 |
| 84 | 4.31 | 8.5 | 0.327 | 0.0414 | 1.5 |
| 85 | 4.39 | 8.5 | 0.082 | 0.0668 | 0.1 |
| 86 | 4.44 | 8.4 | 0.103 | 0.0443 | 0.1 |
| 87 | 4.49 | 8.4 | 0.159 | 0.0454 | 0.3 |
| 88 | 4.65 | 8.4 | 0.068 | 0.0677 | 0.0 |
| 89 | 4.69 | 8.4 | 0.138 | 0.0490 | 0.2 |
| 90 | 4.91 | 8.4 | 0.228 | 0.0519 | 0.5 |
| 91 | 4.97 | 8.4 | 0.159 | 0.0606 | 0.2 |
| 92 | 5.10 | 8.3 | 0.161 | 0.0851 | 0.2 |
| 93 | 5.43 | 8.3 | 0.175 | 0.0759 | 0.2 |
| 94 | 5.55 | 8.2 | 0.307 | 0.0787 | 0.6 |
| 95 | 5.60 | 8.2 | 0.266 | 0.0781 | 0.4 |
| 96 | 5.71 | 8.2 | 0.233 | 0.0787 | 0.4 |
| 97 | 5.80 | 8.2 | 0.220 | 0.0771 | 0.3 |
| 98 | 5.89 | 8.2 | 0.203 | 0.0779 | 0.3 |
| 99 | 5.93 | 8.2 | 0.270 | 0.0806 | 0.5 |
| 100 | 5.98 | 8.2 | 0.254 | 0.0738 | 0.4 |
| 101 | 6.05 | 8.1 | 0.214 | 0.0688 | 0.3 |
| 102 | 6.27 | 8.1 | 0.228 | 0.0540 | 0.5 |
| 103 | 6.33 | 8.1 | 0.262 | 0.0700 | 0.5 |
| 104 | 6.39 | 8.1 | 0.252 | 0.0715 | 0.5 |
| 105 | 6.56 | 8.0 | 0.215 | 0.0697 | 0.5 |
| 106 | 6.59 | 8.0 | 0.200 | 0.0705 | 0.4 |
| 107 | 6.63 | 8.0 | 0.153 | 0.0798 | 0.2 |
| 108 | 6.67 | 8.0 | 0.173 | 0.0717 | 0.2 |
| 109 | 6.71 | 8.0 | 0.133 | 0.0685 | 0.1 |
| 110 | 6.81 | 8.0 | 0.293 | 0.0752 | 1.3 |
| 111 | 6.90 | 8.0 | 0.191 | 0.0669 | 0.4 |
| 112 | 6.96 | 7.9 | 0.066 | 0.0983 | 0.0 |
| 113 | 6.98 | 7.9 | 0.081 | 0.0978 | 0.0 |
| 114 | 7.02 | 7.9 | 0.151 | 0.0683 | 0.2 |
| 115 | 7.06 | 7.9 | 0.089 | 0.0884 | 0.0 |
| 116 | 7.08 | 7.9 | 0.096 | 0.0807 | 0.1 |
| 117 | 7.11 | 7.9 | 0.151 | 0.0677 | 0.2 |
| 118 | 7.18 | 7.9 | 0.221 | 0.0532 | 0.5 |
| 119 | 7.23 | 7.9 | 0.237 | 0.0520 | 0.6 |
| 120 | 7.27 | 7.9 | 0.196 | 0.0559 | 0.3 |
| 121 | 7.33 | 7.9 | 0.152 | 0.0662 | 0.2 |
| 122 | 7.37 | 7.9 | 0.123 | 0.0819 | 0.1 |
| 123 | 7.44 | 7.8 | 0.275 | 0.0944 | 0.5 |
| 124 | 7.52 | 7.8 | 0.075 | 0.0944 | 0.1 |
| 125 | 7.54 | 7.8 | 0.083 | 0.0819 | 0.0 |
| 126 | 7.57 | 7.8 | 0.104 | 0.0780 | 0.1 |
| 127 | 7.60 | 7.8 | 0.081 | 0.0835 | 0.0 |
| 128 | 7.63 | 7.8 | 0.097 | 0.0717 | 0.1 |
| 129 | 7.65 | 7.8 | 0.127 | 0.0725 | 0.1 |
| 130 | 7.69 | 7.8 | 0.126 | 0.0718 | 0.1 |
| 131 | 7.72 | 7.8 | 0.096 | 0.0901 | 0.1 |
| 132 | 7.75 | 7.8 | 0.088 | 0.0898 | 0.0 |
| 133 | 7.78 | 7.7 | 0.091 | 0.0984 | 0.0 |
| 134 | 7.82 | 7.7 | 0.088 | 0.0843 | 0.0 |
| 135 | 7.92 | 7.7 | 0.161 | 0.0660 | 0.2 |
| 136 | 8.01 | 7.7 | 0.184 | 0.0754 | 0.2 |
| 137 | 8.08 | 7.7 | 0.103 | 0.1471 | 0.1 |
| 138 | 8.25 | 7.6 | 0.139 | 0.1357 | 0.1 |
| 139 | 9.94 | 7.2 | 0.012 | the rule fails | 0.0 |
| 140 | 10.04 | 7.1 | 0.061 | 0.1090 | 0.0 |
| 141 | 10.93 | 6.9 | 0.041 | 0.2496 | 0.0 |
| 142 | 11.10 | 6.8 | 0.045 | 0.1515 | 0.0 |
| 143 | 11.27 | 6.8 | 0.353 | 0.2278 | 0.3 |
| 144 | 11.69 | 6.6 | 0.100 | 0.4624 | 0.0 |
| 145 | 11.72 | 6.6 | 0.124 | 0.3570 | 0.0 |
| 146 | 11.91 | 6.6 | 0.089 | 0.2706 | 0.0 |
| 147 | 11.99 | 6.5 | 0.106 | 0.1600 | 0.0 |
| 148 | 12.03 | 6.5 | 0.224 | 0.1643 | 0.2 |
| 149 | 12.25 | 6.5 | 0.112 | 0.4868 | 0.0 |
| 150 | 12.30 | 6.4 | 0.237 | 0.2563 | 0.2 |
| 151 | 12.65 | 6.3 | 0.105 | 0.2232 | 0.0 |
| 152 | 12.75 | 6.3 | 0.157 | 0.2071 | 0.1 |
| 153 | 12.80 | 6.3 | 0.159 | 0.2116 | 0.1 |
| 154 | 12.91 | 6.2 | 0.110 | 0.2842 | 0.0 |
| 155 | 12.95 | 6.2 | 0.202 | 0.1653 | 0.2 |
| 156 | 13.04 | 6.2 | 0.174 | 0.1952 | 0.1 |
| 157 | 13.43 | 6.1 | 0.193 | 0.1956 | 0.1 |
| 158 | 13.48 | 6.1 | 0.192 | 0.2249 | 0.1 |
| 159 | 13.53 | 6.0 | 0.137 | 0.2633 | 0.1 |
| 160 | 13.59 | 6.0 | 0.312 | 0.2443 | 0.2 |
| 161 | 13.65 | 6.0 | 0.257 | 0.2030 | 0.1 |
| 162 | 13.72 | 6.0 | 0.138 | 0.2436 | 0.0 |
| 163 | 13.86 | 5.9 | 0.257 | 0.2134 | 0.1 |
| 164 | 13.93 | 5.9 | 0.147 | 0.2352 | 0.0 |
| 165 | 13.99 | 5.9 | 0.202 | 0.2255 | 0.1 |
| 166 | 14.05 | 5.9 | 0.249 | 0.1878 | 0.1 |
| 167 | 14.14 | 5.8 | 0.260 | 0.2020 | 0.1 |
| 168 | 14.24 | 5.8 | 0.371 | 0.2089 | 0.4 |
| 169 | 14.34 | 5.8 | 0.279 | 0.1985 | 0.2 |
| 170 | 14.40 | 5.8 | 0.347 | 0.2316 | 0.2 |
| 171 | 14.46 | 5.7 | 0.250 | 0.1931 | 0.1 |
| 172 | 14.58 | 5.7 | 0.237 | 0.2272 | 0.1 |
| 173 | 15.71 | 5.3 | 0.058 | 0.5467 | 0.0 |
| 174 | 21.30 | 3.6 | 0.040 | the rule fails | 0.0 |
| 175 | 21.73 | 3.5 | 0.041 | the rule fails | 0.0 |
| 176 | 21.74 | 3.5 | 0.031 | the rule fails | 0.0 |
| 177 | 30.69 | 1.6 | 0.320 | 0.0999 | 0.2 |
| 178 | 30.87 | 1.6 | 0.375 | 0.1398 | 0.3 |
| 179 | 31.08 | 1.5 | 0.258 | 0.2835 | 0.1 |
| 180 | 33.64 | 1.2 | 0.034 | the rule fails | 0.0 |

The heat capacity comes to 1.40 MJ/(m³ K), and the last column to 0.931 W/(m K). The mean mode moves at 0.22 km/s and has a width of 0.099 THz, against a mean spacing between branches of 33.65/180 = 0.19 THz. Weighted by the particle conductivity, the median speed is 1.61 km/s, the median lifetime 31 ps and the median mean free path 53 nm.

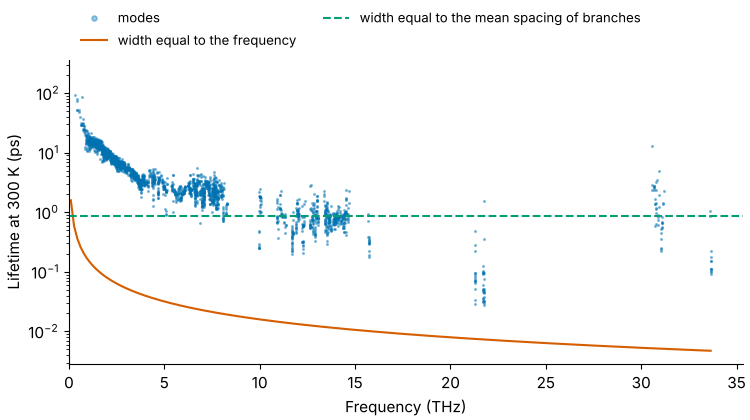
The lifetimes at 300 K of 2,500 modes of F2, picked at random from the mesh's distinct wave vectors. Modes below the dashed line overlap their neighbours, as do some above it where branches crowd. Below the solid line a mode would hardly oscillate, and none of those drawn lies there. The short lifetimes in flat branches from 9.9 THz up are probably artefacts of the rule for isotopes, which fails there.

### The conductivity

Conductivities are in W/(m K). x, y and z are the Cartesian axes in which the conventional cell's unit vectors are a = (1.000, 0.000, 0.000), b = (0.000, 1.000, 0.000), c = (−0.005, 0.000, 1.000).

| T (K) | xx | yy | zz | yz | xz | xy | Mean as particles | Mean between branches | Mean in total | Width ÷ frequency, capped at 100%, mean by heat capacity |
| --- | --- | --- | --- | --- | --- | --- | --- | --- | --- | --- |
| 50 | 6.586 | 6.872 | 6.008 | 0.000 | 0.484 | 0.000 | 6.454 | 0.035 | 6.489 | 0.1% |
| 100 | 2.980 | 3.157 | 2.730 | 0.000 | 0.214 | 0.000 | 2.879 | 0.077 | 2.956 | 0.3% |
| 150 | 1.994 | 2.128 | 1.836 | 0.000 | 0.141 | 0.000 | 1.878 | 0.108 | 1.986 | 0.4% |
| 200 | 1.533 | 1.642 | 1.418 | 0.000 | 0.107 | 0.000 | 1.399 | 0.132 | 1.531 | 0.6% |
| 300 | 1.090 | 1.175 | 1.020 | 0.000 | 0.074 | 0.000 | 0.931 | 0.164 | 1.095 | 0.8% |
| 400 | 0.876 | 0.949 | 0.828 | 0.000 | 0.057 | 0.000 | 0.699 | 0.185 | 0.884 | 1.1% |
| 500 | 0.751 | 0.816 | 0.715 | 0.000 | 0.047 | 0.000 | 0.560 | 0.200 | 0.761 | 1.4% |
| 600 | 0.669 | 0.728 | 0.641 | 0.000 | 0.040 | 0.000 | 0.468 | 0.212 | 0.679 | 1.7% |
| 750 | 0.589 | 0.643 | 0.568 | 0.000 | 0.033 | 0.000 | 0.375 | 0.225 | 0.600 | 2.1% |
| 900 | 0.537 | 0.587 | 0.521 | 0.000 | 0.028 | 0.000 | 0.313 | 0.235 | 0.548 | 2.5% |

At 300 K the principal values are 0.973, 1.14 and 1.17, and the terms between branches give 15% of the mean. From 300 to 600 K the mean goes as T to the power −0.69, where particles with a classical heat capacity would give −1. The value at 50 K hangs on few modes, and is the least sure.

With the heat capacity C, the mean conductivity gives the diffusivity κ/C, which sets how fast a change of temperature spreads, and the effusivity √(κC), which sets how much heat a surface takes up.

| T (K) | κ (W/(m K)) | C (MJ/(m³ K)) | Diffusivity (mm²/s) | Effusivity (W √s/(m² K)) |
| --- | --- | --- | --- | --- |
| 100 | 2.96 | 0.905 | 3.27 | 1640 |
| 300 | 1.09 | 1.40 | 0.784 | 1240 |
| 600 | 0.679 | 1.52 | 0.446 | 1020 |

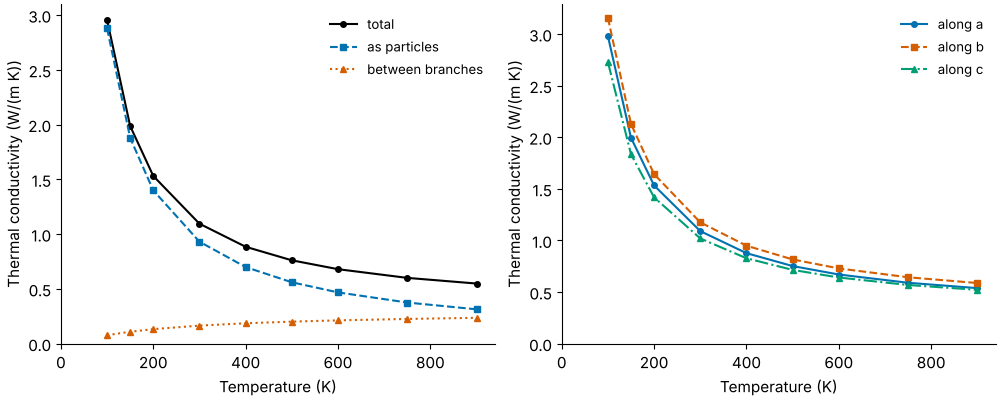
The lattice's thermal conductivity of F2, from the first run (on a mesh, with Lorentzian lines), as the mean over directions with its two parts (left), and in total along the conventional cell's axes (right).

### Which phonons carry it

| Frequency (THz) | Particle conductivity at 300 K (mW/(m K)) |
| --- | --- |
| 0.00 to 1.68 | 850.4 |
| 1.68 to 3.36 | 54.1 |
| 3.36 to 5.05 | 9.9 |
| 5.05 to 6.73 | 6.5 |
| 6.73 to 8.41 | 5.8 |
| 8.41 to 10.09 | 0.0 |
| 10.09 to 11.78 | 0.3 |
| 11.78 to 13.46 | 0.9 |
| 13.46 to 15.14 | 2.0 |
| 15.14 to 16.82 | 0.0 |
| 16.82 to 18.51 | 0.0 |
| 18.51 to 20.19 | 0.0 |
| 20.19 to 21.87 | 0.0 |
| 21.87 to 23.55 | 0.0 |
| 23.55 to 25.24 | 0.0 |
| 25.24 to 26.92 | 0.0 |
| 26.92 to 28.60 | 0.0 |
| 28.60 to 30.28 | 0.0 |
| 30.28 to 31.97 | 0.5 |
| 31.97 to 33.65 | 0.0 |

| Mean free path up to (nm) | Share of the particle conductivity |
| --- | --- |
| 0.48 | 0.6% |
| 0.96 | 2.0% |
| 1.9 | 4.7% |
| 3.9 | 8.8% |
| 7.7 | 15.6% |
| 15 | 22.7% |
| 31 | 29.4% |
| 62 | 52.1% |
| 124 | 71.5% |

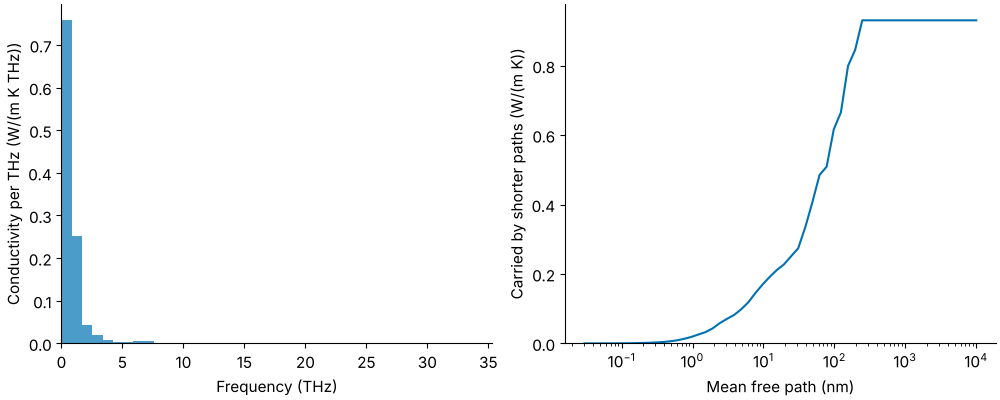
Which phonons of F2 carry the particle part of the conductivity at 300 K, by frequency (left) and accumulated over mean free path (right). Half of it comes from under 0.7 THz, and half from paths shorter than 53 nm.

Walls a distance L apart add a rate of about v/L to each mode. This is the mean conductivity with them, taking the terms between branches as unchanged, beside that of an isotopically pure crystal.

| T (K) | Large crystal | L = 10 nm | L = 30 nm | L = 100 nm | L = 1,000 nm | No isotopes |
| --- | --- | --- | --- | --- | --- | --- |
| 100 | 2.96 | 0.415 | 0.722 | 1.24 | 2.41 | 3.08 |
| 300 | 1.09 | 0.399 | 0.552 | 0.756 | 1.03 | 1.12 |
| 600 | 0.679 | 0.379 | 0.468 | 0.567 | 0.662 | 0.689 |

### Convergence

At 300 K, as means over directions in W/(m K):

| Run | Wave vectors | Range of the constants (Å) | As particles | Between branches | Total |
| --- | --- | --- | --- | --- | --- |
| Main | 90 | 6.60 | 0.931 | 0.164 | 1.095 |
| Coarser mesh | 24 | 6.60 | 0.553 | 0.190 | 0.743 |
| Coarser mesh and shorter range | 24 | 5.41 | 0.671 | 0.184 | 0.855 |

The bar below also uses the test against r²SCAN+rVV10 that was made for the thermal expansion, in which the potential's harmonic forces were 1.01 times DFT's, and its anharmonic ones 1.01 times.

The runs' differences give an error bar on the mean at 300 K. Where the finer mesh gives more, what a mesh misses is taken to go as its spacing. The particle part goes as the harmonic constants to the power 3.5, over the square of the cubic ones, and the coherence roughly as the root of the harmonic ones. Scaling each set to match DFT's forces gives the last two rows.

| Source | Arithmetic | Change (W/(m K)) |
| --- | --- | --- |
| Mesh, carried on to an endless one | (1.095 − 0.743)/(∛(90/24) − 1) | 0.636 |
| Range of the constants | 0.855 − 0.743 | 0.112 |
| The potential against DFT, in the particle part | 0.931 × (1.01²/1.01^3.5 − 1) | −0.014 |
| The potential against DFT, in the coherence | 0.164 × (1/√1.01 − 1) | −0.001 |

The root of the sum of their squares is 0.646 W/(m K).

A finite mesh misses the longest sound waves, and relaxation times treat collisions that keep the crystal momentum as if they resisted the flow. Both tend to make the value too low, and leaving out four-phonon scattering and defects makes it too high.

## The polymorph's values

At 300 K the mean is 1.1 ± 0.6 W/(m K). That bar is the mean's alone, and covers the mesh and the range of the third-order constants, and the potential's difference from DFT. It doesn't cover the harmonic supercell's size, four-phonon scattering, the shift of frequencies with temperature or defects, which may matter more.

At 300 K F2 conducts 1.09, 1.17 and 1.02 W/(m K) along its conventional axes a, b and c. Half of its particle part comes from mean free paths under 53 nm, and grains of 30 nm would bring the mean down to 0.552 W/(m K).

In F2 a coarser mesh changes the value at 300 K by −32%, so it isn't converged to better than that. In F2 a shorter range for the third-order constants changes the value by 15%, so it isn't converged in that range. No separate long-range electric term is added to the phonons, so the splitting of longitudinal from transverse optical modes is missing at Γ and rough near it. The values are for a perfect crystal, and assume that the phase survives at each temperature.


